# Polymorphs under pressure: Ca5Mg4H14S2, polymorph F1

DFT here is VASP in r²SCAN+rVV10.

The nominal charges in Ca5Mg4H14S2 are Ca +2, Mg +2, H -1 and S -2.

## The polymorphs of Ca5Mg4H14S2 under pressure

Pressure favours the denser polymorph, since its free energy rises at a rate equal to its volume. All are counted from F1, which has the lowest free energy at 300 K among those calculated in DFT, though it need not have the lowest static energy. To first order, one that lies ΔF above it and differs in volume by ΔV overtakes it at P = −ΔF/ΔV, where one GPa times one Å³ is 6.2415 meV. The static energy ΔE gives a second estimate, without vibrations or the orderings' entropy.

No new runs are needed for this. A static energy is that of the polymorph's lowest state, as it was relaxed for the ranking in r²SCAN+rVV10, with no spin–orbit coupling, and a volume is the mean over its states by their shares at 300 K. The free energies are those of the polymorphs' ranking, which adds the learned potential's harmonic vibrations and the orderings' entropy to DFT's energies. A relaxation settles a volume only roughly, so a ΔV within a chosen 0.5%, here 0.061 Å³/atom, is taken to leave the crossing unresolved.

| polymorph | volume (Å³/atom) | ΔV (Å³/atom) | ΔF at 300 K (meV/atom) | static ΔE (meV/atom) | crossing at 300 K (GPa) | static crossing (GPa) |
| --- | --- | --- | --- | --- | --- | --- |
| F1 | 12.191 | 0.000 | 0.00 | 0.00 | — | — |
| F3 | 11.989 | -0.202 | +5.38 | +5.10 | 4.27 | 4.05 |
| S152 | 13.716 | +1.525 | +13.79 | +18.24 | none | none |
| S173 | 12.644 | +0.453 | +16.87 | +16.83 | none | none |
| S638 | 12.689 | +0.498 | +21.58 | +29.60 | none | none |

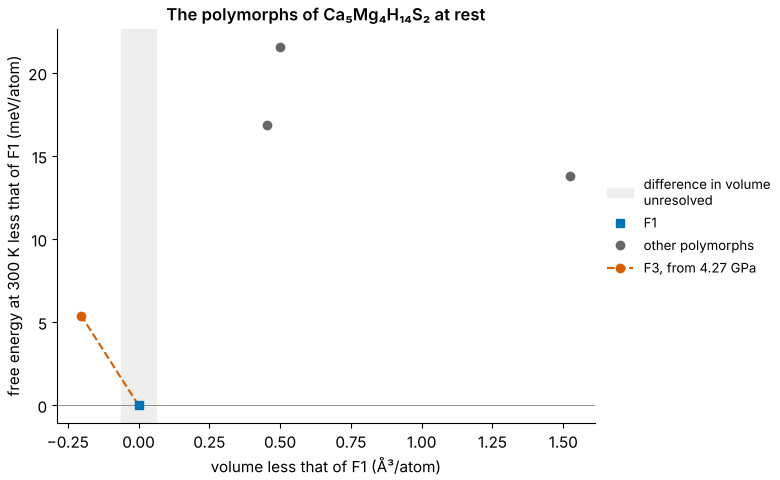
Each polymorph's free energy at 300 K against its static volume, both counted from those of F1. Pressure favours the points to the left. A dashed line leads to each polymorph that takes over, and its steepness is proportional to the pressure at which it does.

First order neglects that two polymorphs may compress differently, so it holds only at a pressure that is small beside the bulk modulus. That of F1 is 50.4 GPa, and the order is followed to a fifth of it, 10.1 GPa. At 300 K, F3 takes over from F1 at 5.38/(0.202 × 6.2415) = 4.27 GPa. Moving their difference in volume by 0.061 either way makes that 3.28 to 6.11 GPa, and each meV per atom of error in their free energies moves it by 0.79 GPa.

### How far to trust it

The thermal terms are the learned potential's and harmonic, which is poor for a polymorph with soft modes, and nothing here measures their error. The volumes are static ones at rest, so thermal expansion is left out. Only polymorphs that were calculated in DFT are compared, so a denser one that is high at rest would be missed, and so would decomposition into other compounds.
